# Inelastic neutron scattering: Na5SbO, polymorph S4

The nominal charges in Na5SbO are Na +1, Sb -3 and O -2.

The phonons here are calculated in the learned interatomic potential that was used for the structure search.

A neutron that creates a phonon loses that phonon's energy, so the scattering at each momentum transfer Q maps the spectrum. For one mode of angular frequency ω and eigenvector e, the strength is |Σ b·exp(−Q·U·Q/2)·(Q·e)/√m|²·(n + 1)·ħ/(2ω). Σ runs over the primitive cell's N atoms, b is the natural element's coherent scattering length in pymatgen's table, U the atom's mean square displacement, m its mass and n the mode's occupation. The dynamical matrix is taken at Q with the atoms' positions in its phases, so e already holds the phase factor through which the atoms interfere. S(Q, E) is the sum of the strengths in an energy bin, averaged over the directions of Q, and divided by N and by the bin's width. Modes under 0.1 THz are left out.

## Polymorph S4

The phonons are the learned potential's, from a supercell of 252 atoms. In each of 40 shells of Q, 0.25 1/Å thick, 100 vectors were drawn at random. The table gives S(Q, E) in thousandths of fm² per meV and atom, averaged over ranges of Q in 1/Å. Empty rows are skipped. Below the optical modes the scattering comes from few of the vectors, and is the least sure. Warming fills the low modes, but its thermal factor also weakens every one-phonon line, so the warm spectrum can lie under the cold one at high energies.

| Energy (meV) | 20 K, Q 0 to 2 | 20 K, Q 2 to 4 | 20 K, Q 4 to 6 | 20 K, Q 6 to 8 | 20 K, Q 8 to 10 | 300 K, Q 2 to 10 |
| --- | --- | --- | --- | --- | --- | --- |
| 0.0 to 1.3 | 0.2 | 6.8 | 0.3 | 2.4 | 11.2 | 31.3 |
| 1.3 to 2.5 | 0.5 | 8.2 | 4.7 | 29.8 | 51.4 | 106.0 |
| 2.5 to 3.8 | 0.4 | 9.9 | 12.9 | 31.2 | 41.6 | 88.5 |
| 3.8 to 5.0 | 0.7 | 12.9 | 28.8 | 49.4 | 83.2 | 123.9 |
| 5.0 to 6.3 | 1.4 | 25.1 | 58.9 | 96.8 | 136.8 | 174.8 |
| 6.3 to 7.5 | 2.5 | 33.5 | 87.6 | 149.4 | 198.8 | 216.3 |
| 7.5 to 8.8 | 2.6 | 33.0 | 87.0 | 153.1 | 220.2 | 201.8 |
| 8.8 to 10.0 | 3.2 | 36.9 | 93.3 | 163.7 | 230.8 | 191.9 |
| 10.0 to 11.3 | 3.4 | 32.5 | 81.8 | 142.2 | 216.6 | 158.0 |
| 11.3 to 12.5 | 2.5 | 27.9 | 70.2 | 114.9 | 173.3 | 115.8 |
| 12.5 to 13.8 | 2.7 | 28.2 | 68.5 | 122.0 | 173.6 | 112.4 |
| 13.8 to 15.1 | 2.8 | 28.1 | 67.6 | 115.0 | 167.2 | 101.2 |
| 15.1 to 16.3 | 2.9 | 27.9 | 70.2 | 116.9 | 160.2 | 94.9 |
| 16.3 to 17.6 | 2.5 | 23.4 | 57.4 | 96.3 | 141.7 | 74.3 |
| 17.6 to 18.8 | 2.0 | 20.1 | 47.4 | 75.7 | 108.4 | 56.1 |
| 18.8 to 20.1 | 1.6 | 13.6 | 33.5 | 53.9 | 81.7 | 37.9 |
| 20.1 to 21.3 | 2.4 | 16.7 | 38.9 | 67.6 | 100.0 | 45.0 |
| 21.3 to 22.6 | 1.8 | 12.5 | 30.7 | 53.9 | 79.2 | 35.3 |
| 22.6 to 23.8 | 1.5 | 10.4 | 23.3 | 43.1 | 62.4 | 27.6 |
| 23.8 to 25.1 | 2.3 | 16.0 | 36.3 | 65.4 | 95.2 | 40.5 |
| 25.1 to 26.3 | 2.4 | 15.2 | 37.0 | 63.4 | 90.2 | 38.3 |
| 26.3 to 27.6 | 2.7 | 16.6 | 36.3 | 61.2 | 91.0 | 37.2 |
| 27.6 to 28.9 | 2.7 | 16.2 | 35.5 | 60.2 | 87.1 | 35.8 |
| 28.9 to 30.1 | 1.7 | 11.9 | 25.7 | 41.5 | 63.2 | 26.4 |
| 30.1 to 31.4 | 1.3 | 8.2 | 17.9 | 28.7 | 44.7 | 18.7 |
| 31.4 to 32.6 | 1.6 | 8.1 | 16.7 | 32.3 | 43.9 | 18.4 |
| 32.6 to 33.9 | 0.7 | 4.0 | 9.3 | 14.8 | 21.0 | 9.0 |
| 33.9 to 35.1 | 0.2 | 0.8 | 2.6 | 3.4 | 4.7 | 2.1 |
| 35.1 to 36.4 | 0.8 | 4.5 | 14.9 | 23.3 | 35.5 | 15.8 |
| 36.4 to 37.6 | 1.6 | 8.4 | 22.8 | 40.0 | 56.2 | 25.8 |
| 37.6 to 38.9 | 1.6 | 9.3 | 23.0 | 43.0 | 55.3 | 26.4 |
| 38.9 to 40.1 | 0.9 | 4.3 | 13.8 | 23.7 | 30.2 | 14.4 |
| 40.1 to 41.4 | 1.5 | 8.9 | 24.6 | 46.4 | 59.3 | 27.6 |
| 41.4 to 42.7 | 3.4 | 14.0 | 41.6 | 68.9 | 97.3 | 44.3 |
| 42.7 to 43.9 | 2.3 | 11.7 | 30.5 | 61.6 | 79.1 | 35.9 |
| 43.9 to 45.2 | 2.5 | 11.3 | 31.9 | 55.8 | 73.2 | 33.1 |
| 45.2 to 46.4 | 1.4 | 8.4 | 23.2 | 40.2 | 54.9 | 24.1 |
| 46.4 to 47.7 | 0.6 | 2.6 | 8.4 | 15.6 | 22.4 | 9.1 |
| 47.7 to 48.9 | 0.1 | 0.3 | 1.7 | 2.2 | 4.6 | 1.6 |

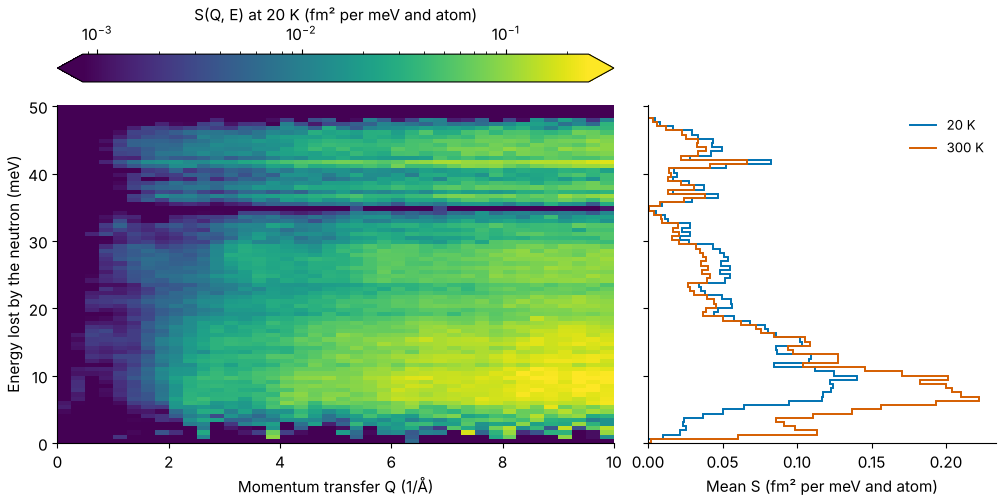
The coherent one-phonon scattering by a powder of S4 at 20 K (left, on a logarithmic scale), and its mean over Q from 2 to 10 1/Å at two temperatures (right). The speckle comes from sampling 100 vectors in each shell of Q.

These are the peaks of the mean spectrum at 20 K. A peak is a bin, 0.63 meV wide, that stands over three combined standard errors above the dip between it and any higher one. The search starts after the first bin that lies wholly above 0.1 THz, and at most the ten highest are listed.

| Energy (meV) | THz | S (fm² per meV and atom) | Standard error of S over ten batches of directions |
| --- | --- | --- | --- |
| 9.7 | 2.35 | 0.1403 | ±0.0019 |
| 12.9 | 3.11 | 0.1094 | ±0.0017 |
| 14.7 | 3.56 | 0.1031 | ±0.0015 |
| 20.4 | 4.93 | 0.0562 | ±0.0012 |
| 24.8 | 5.99 | 0.0547 | ±0.0015 |
| 26.0 | 6.29 | 0.0549 | ±0.0007 |
| 27.3 | 6.60 | 0.0537 | ±0.0012 |
| 36.7 | 8.87 | 0.0471 | ±0.0019 |
| 41.7 | 10.09 | 0.0826 | ±0.0023 |
| 43.6 | 10.54 | 0.0495 | ±0.0015 |

## Limits

As a test, six supercells were drawn from the harmonic phonons' own distribution of displacements, with zero-point motion. This is the rms force that the harmonic constants miss in them, as a share of the whole, at the first of 100, 300 and 600 K where it passes 40%. A large share need not shift an element's mean frequency much.

| T (K) | All atoms of S4 | O | Na | Sb |
| --- | --- | --- | --- | --- |
| 600 | 45% | 49% | 44% | 42% |

The bars cover the sampling alone. Incoherent scattering, absorption, scattering by several phonons and the modes' widths are left out, as is which Q and E an instrument can reach. In S4 45% of the rms force at 600 K isn't harmonic, so its values at that temperature and above are rough. No separate long-range electric term is added to the phonons, so the splitting of longitudinal from transverse optical modes is missing at Γ and rough near it.
